# Inelastic neutron scattering: CoRe6Au, polymorph F1

CoRe6Au is treated as an alloy, with no charges.

The phonons here are calculated in the learned interatomic potential that was used for the structure search.

A neutron that creates a phonon loses that phonon's energy, so the scattering at each momentum transfer Q maps the spectrum. For one mode of angular frequency ω and eigenvector e, the strength is |Σ b·exp(−Q·U·Q/2)·(Q·e)/√m|²·(n + 1)·ħ/(2ω). Σ runs over the primitive cell's N atoms, b is the natural element's coherent scattering length in pymatgen's table, U the atom's mean square displacement, m its mass and n the mode's occupation. The dynamical matrix is taken at Q with the atoms' positions in its phases, so e already holds the phase factor through which the atoms interfere. S(Q, E) is the sum of the strengths in an energy bin, averaged over the directions of Q, and divided by N and by the bin's width. Modes under 0.1 THz are left out.

Polymorph F1 is an ensemble of orderings. This covers ordering F1-5 (P-1, 64 atoms), ordering F1-1 (Pmmn, 16 atoms) and ordering F1-41 (P1, 64 atoms), which stand for 52%, 29% and 15% of its weight at 300 K, each for itself and for any uncalculated orderings that are assigned to it.

## Ordering F1-5

The phonons are the learned potential's, from a supercell of 3072 atoms. In each of 40 shells of Q, 0.25 1/Å thick, 100 vectors were drawn at random. The table gives S(Q, E) in thousandths of fm² per meV and atom, averaged over ranges of Q in 1/Å. Empty rows are skipped. Below the optical modes the scattering comes from few of the vectors, and is the least sure. Warming fills the low modes, but its thermal factor also weakens every one-phonon line, so the warm spectrum can lie under the cold one at high energies.

| Energy (meV) | 20 K, Q 0 to 2 | 20 K, Q 2 to 4 | 20 K, Q 4 to 6 | 20 K, Q 6 to 8 | 20 K, Q 8 to 10 | 300 K, Q 2 to 10 |
| --- | --- | --- | --- | --- | --- | --- |
| 0.0 to 0.8 | 0.0 | 0.0 | 0.8 | 0.1 | 3.5 | 12.9 |
| 0.8 to 1.7 | 0.1 | 3.1 | 1.3 | 0.2 | 0.6 | 13.4 |
| 1.7 to 2.5 | 0.0 | 0.1 | 0.3 | 1.8 | 1.3 | 7.3 |
| 2.5 to 3.4 | 0.1 | 0.2 | 0.4 | 9.0 | 18.7 | 47.0 |
| 3.4 to 4.2 | 0.0 | 2.8 | 0.5 | 16.7 | 38.4 | 85.5 |
| 4.2 to 5.0 | 0.1 | 4.5 | 9.3 | 32.3 | 33.6 | 103.3 |
| 5.0 to 5.9 | 0.1 | 1.1 | 1.0 | 19.5 | 21.0 | 49.3 |
| 5.9 to 6.7 | 0.1 | 3.7 | 4.3 | 10.8 | 39.3 | 58.9 |
| 6.7 to 7.6 | 0.1 | 3.2 | 25.0 | 6.4 | 46.9 | 75.7 |
| 7.6 to 8.4 | 0.1 | 3.3 | 18.9 | 24.3 | 64.9 | 93.9 |
| 8.4 to 9.2 | 0.2 | 8.3 | 18.5 | 35.3 | 31.7 | 74.0 |
| 9.2 to 10.1 | 0.2 | 8.9 | 28.9 | 41.1 | 52.5 | 96.8 |
| 10.1 to 10.9 | 0.3 | 9.9 | 31.1 | 42.1 | 87.7 | 116.8 |
| 10.9 to 11.7 | 0.3 | 12.4 | 27.0 | 60.8 | 95.0 | 125.1 |
| 11.7 to 12.6 | 0.2 | 10.1 | 34.8 | 51.6 | 100.6 | 119.5 |
| 12.6 to 13.4 | 0.5 | 19.1 | 60.4 | 96.0 | 113.4 | 167.3 |
| 13.4 to 14.3 | 0.7 | 25.5 | 62.1 | 115.9 | 167.6 | 204.2 |
| 14.3 to 15.1 | 0.7 | 25.0 | 69.1 | 120.3 | 198.1 | 216.8 |
| 15.1 to 15.9 | 1.0 | 30.6 | 76.3 | 145.7 | 214.5 | 235.7 |
| 15.9 to 16.8 | 1.5 | 35.9 | 95.4 | 179.4 | 287.5 | 291.0 |
| 16.8 to 17.6 | 1.8 | 35.6 | 90.8 | 177.0 | 277.7 | 272.8 |
| 17.6 to 18.5 | 1.7 | 28.7 | 76.6 | 150.5 | 229.8 | 220.8 |
| 18.5 to 19.3 | 1.9 | 27.5 | 73.2 | 136.6 | 218.9 | 201.1 |
| 19.3 to 20.1 | 2.5 | 27.7 | 74.9 | 146.5 | 224.7 | 203.0 |
| 20.1 to 21.0 | 3.0 | 24.0 | 62.4 | 120.1 | 186.8 | 164.0 |
| 21.0 to 21.8 | 3.8 | 23.9 | 63.9 | 119.3 | 199.7 | 165.1 |
| 21.8 to 22.7 | 4.6 | 23.1 | 62.8 | 119.6 | 196.9 | 159.4 |
| 22.7 to 23.5 | 4.5 | 20.2 | 53.8 | 103.6 | 179.7 | 138.5 |
| 23.5 to 24.3 | 5.2 | 20.1 | 50.3 | 107.4 | 177.1 | 134.5 |
| 24.3 to 25.2 | 4.8 | 15.4 | 41.9 | 89.6 | 140.9 | 107.0 |
| 25.2 to 26.0 | 4.4 | 12.5 | 34.3 | 70.9 | 118.9 | 86.1 |
| 26.0 to 26.8 | 5.1 | 14.1 | 39.8 | 79.1 | 131.0 | 94.3 |
| 26.8 to 27.7 | 3.6 | 9.7 | 27.3 | 58.1 | 102.6 | 69.2 |
| 27.7 to 28.5 | 1.6 | 4.3 | 9.8 | 22.0 | 41.8 | 27.0 |
| 28.5 to 29.4 | 0.5 | 1.3 | 3.6 | 7.0 | 12.5 | 8.2 |
| 29.4 to 30.2 | 0.9 | 2.6 | 7.0 | 14.5 | 24.0 | 15.9 |
| 30.2 to 31.0 | 0.5 | 1.6 | 4.4 | 8.5 | 14.8 | 9.5 |
| 31.0 to 31.9 | 0.8 | 2.1 | 5.9 | 12.2 | 22.7 | 13.8 |
| 31.9 to 32.7 | 0.3 | 0.7 | 2.3 | 5.0 | 8.3 | 5.2 |

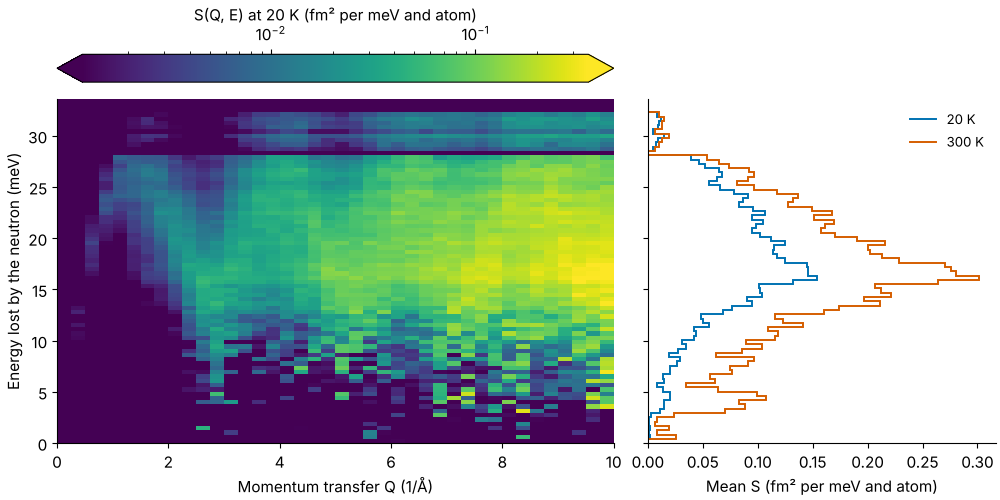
The coherent one-phonon scattering by a powder of ordering F1-5 at 20 K (left, on a logarithmic scale), and its mean over Q from 2 to 10 1/Å at two temperatures (right). The speckle comes from sampling 100 vectors in each shell of Q.

These are the peaks of the mean spectrum at 20 K. A peak is a bin, 0.42 meV wide, that stands over three combined standard errors above the dip between it and any higher one. The search starts after the first bin that lies wholly above 0.1 THz, and at most the ten highest are listed.

| Energy (meV) | THz | S (fm² per meV and atom) | Standard error of S over ten batches of directions |
| --- | --- | --- | --- |
| 16.2 | 3.91 | 0.1537 | ±0.0023 |
| 19.5 | 4.72 | 0.1248 | ±0.0017 |
| 22.4 | 5.43 | 0.1061 | ±0.0026 |
| 26.2 | 6.34 | 0.0675 | ±0.0012 |
| 30.0 | 7.25 | 0.0147 | ±0.0003 |
| 31.7 | 7.66 | 0.0115 | ±0.0003 |

## Ordering F1-1

The phonons are the learned potential's, from a supercell of 2928 atoms. In each of 40 shells of Q, 0.25 1/Å thick, 100 vectors were drawn at random. The table gives S(Q, E) in thousandths of fm² per meV and atom, averaged over ranges of Q in 1/Å. Empty rows are skipped. Below the optical modes the scattering comes from few of the vectors, and is the least sure. Warming fills the low modes, but its thermal factor also weakens every one-phonon line, so the warm spectrum can lie under the cold one at high energies.

| Energy (meV) | 20 K, Q 0 to 2 | 20 K, Q 2 to 4 | 20 K, Q 4 to 6 | 20 K, Q 6 to 8 | 20 K, Q 8 to 10 | 300 K, Q 2 to 10 |
| --- | --- | --- | --- | --- | --- | --- |
| 0.0 to 0.9 | 0.0 | 2.1 | 0.0 | 9.4 | 0.0 | 36.3 |
| 0.9 to 1.7 | 0.1 | 0.0 | 0.0 | 2.0 | 4.2 | 15.0 |
| 1.7 to 2.6 | 0.0 | 0.2 | 16.3 | 1.4 | 35.1 | 103.1 |
| 2.6 to 3.4 | 0.1 | 1.6 | 8.6 | 2.0 | 4.3 | 28.2 |
| 3.4 to 4.3 | 0.1 | 2.2 | 6.0 | 6.6 | 4.4 | 29.4 |
| 4.3 to 5.1 | 0.1 | 3.2 | 12.3 | 6.5 | 26.6 | 63.2 |
| 5.1 to 6.0 | 0.1 | 2.0 | 20.0 | 13.9 | 23.7 | 67.8 |
| 6.0 to 6.8 | 0.1 | 2.5 | 5.6 | 9.7 | 43.4 | 60.6 |
| 6.8 to 7.7 | 0.2 | 4.6 | 15.7 | 19.4 | 26.0 | 60.4 |
| 7.7 to 8.6 | 0.2 | 4.1 | 17.1 | 23.2 | 40.5 | 72.0 |
| 8.6 to 9.4 | 0.2 | 5.2 | 19.5 | 32.3 | 45.6 | 79.2 |
| 9.4 to 10.3 | 0.2 | 13.0 | 19.1 | 46.6 | 70.0 | 106.2 |
| 10.3 to 11.1 | 0.3 | 7.3 | 36.2 | 41.7 | 96.3 | 121.9 |
| 11.1 to 12.0 | 0.3 | 10.7 | 42.5 | 62.5 | 100.3 | 136.6 |
| 12.0 to 12.8 | 0.4 | 16.9 | 44.7 | 85.6 | 146.2 | 174.2 |
| 12.8 to 13.7 | 0.5 | 19.3 | 64.0 | 107.0 | 183.8 | 211.9 |
| 13.7 to 14.5 | 0.6 | 21.6 | 56.0 | 98.9 | 147.2 | 175.5 |
| 14.5 to 15.4 | 0.6 | 25.1 | 74.5 | 123.6 | 197.1 | 217.6 |
| 15.4 to 16.2 | 0.8 | 30.6 | 73.8 | 147.2 | 232.3 | 240.4 |
| 16.2 to 17.1 | 1.6 | 33.5 | 91.2 | 179.3 | 263.6 | 272.3 |
| 17.1 to 18.0 | 1.7 | 34.4 | 86.7 | 171.6 | 247.2 | 250.6 |
| 18.0 to 18.8 | 1.9 | 26.7 | 73.6 | 142.3 | 220.7 | 207.6 |
| 18.8 to 19.7 | 2.4 | 31.8 | 84.9 | 161.0 | 260.7 | 234.1 |
| 19.7 to 20.5 | 2.4 | 25.5 | 68.4 | 122.8 | 188.9 | 171.7 |
| 20.5 to 21.4 | 2.8 | 24.2 | 62.8 | 121.9 | 191.4 | 164.6 |
| 21.4 to 22.2 | 4.3 | 25.1 | 63.9 | 126.2 | 206.3 | 168.9 |
| 22.2 to 23.1 | 6.8 | 27.8 | 74.8 | 156.5 | 247.9 | 198.1 |
| 23.1 to 23.9 | 5.3 | 20.4 | 51.5 | 101.1 | 168.2 | 130.3 |
| 23.9 to 24.8 | 4.9 | 15.2 | 40.1 | 82.8 | 145.9 | 106.2 |
| 24.8 to 25.7 | 4.7 | 15.6 | 37.8 | 84.7 | 137.9 | 101.1 |
| 25.7 to 26.5 | 4.9 | 14.3 | 37.8 | 79.6 | 132.4 | 95.0 |
| 26.5 to 27.4 | 3.8 | 10.9 | 26.0 | 53.4 | 92.7 | 64.7 |
| 27.4 to 28.2 | 1.6 | 4.4 | 10.7 | 24.4 | 43.2 | 28.7 |
| 29.1 to 29.9 | 1.0 | 2.4 | 7.1 | 13.6 | 22.0 | 15.0 |
| 29.9 to 30.8 | 0.7 | 2.0 | 4.8 | 9.4 | 16.8 | 10.8 |
| 30.8 to 31.6 | 0.0 | 0.1 | 0.1 | 0.4 | 0.5 | 0.3 |
| 31.6 to 32.5 | 0.8 | 2.3 | 6.1 | 14.0 | 25.4 | 15.2 |
| 32.5 to 33.4 | 0.4 | 1.1 | 3.3 | 7.2 | 11.8 | 7.4 |

These are the peaks of the mean spectrum at 20 K. A peak is a bin, 0.43 meV wide, that stands over three combined standard errors above the dip between it and any higher one. The search starts after the first bin that lies wholly above 0.1 THz, and at most the ten highest are listed.

| Energy (meV) | THz | S (fm² per meV and atom) | Standard error of S over ten batches of directions |
| --- | --- | --- | --- |
| 10.5 | 2.53 | 0.0559 | ±0.0055 |
| 13.5 | 3.26 | 0.1002 | ±0.0059 |
| 16.9 | 4.08 | 0.1505 | ±0.0047 |
| 19.0 | 4.60 | 0.1424 | ±0.0032 |
| 22.9 | 5.53 | 0.1334 | ±0.0031 |
| 25.4 | 6.15 | 0.0831 | ±0.0024 |
| 29.7 | 7.19 | 0.0166 | ±0.0006 |
| 32.3 | 7.81 | 0.0148 | ±0.0005 |

## Ordering F1-41

The phonons are the learned potential's, from a supercell of 3072 atoms. In each of 40 shells of Q, 0.25 1/Å thick, 100 vectors were drawn at random. The table gives S(Q, E) in thousandths of fm² per meV and atom, averaged over ranges of Q in 1/Å. Empty rows are skipped. Below the optical modes the scattering comes from few of the vectors, and is the least sure. Warming fills the low modes, but its thermal factor also weakens every one-phonon line, so the warm spectrum can lie under the cold one at high energies.

| Energy (meV) | 20 K, Q 0 to 2 | 20 K, Q 2 to 4 | 20 K, Q 4 to 6 | 20 K, Q 6 to 8 | 20 K, Q 8 to 10 | 300 K, Q 2 to 10 |
| --- | --- | --- | --- | --- | --- | --- |
| 0.0 to 0.8 | 0.0 | 0.0 | 0.6 | 0.1 | 4.6 | 15.0 |
| 0.8 to 1.7 | 0.1 | 3.1 | 1.1 | 0.1 | 1.1 | 14.1 |
| 1.7 to 2.5 | 0.0 | 0.1 | 0.3 | 1.8 | 1.5 | 7.5 |
| 2.5 to 3.3 | 0.1 | 0.2 | 0.4 | 8.9 | 19.0 | 47.0 |
| 3.3 to 4.2 | 0.0 | 2.7 | 0.5 | 17.3 | 36.4 | 83.1 |
| 4.2 to 5.0 | 0.1 | 4.6 | 9.4 | 21.2 | 34.2 | 90.4 |
| 5.0 to 5.8 | 0.1 | 1.1 | 1.0 | 31.2 | 15.5 | 57.5 |
| 5.8 to 6.7 | 0.1 | 3.7 | 4.2 | 7.4 | 43.3 | 59.8 |
| 6.7 to 7.5 | 0.1 | 3.2 | 25.9 | 10.0 | 49.1 | 82.1 |
| 7.5 to 8.3 | 0.1 | 3.4 | 15.3 | 23.5 | 61.2 | 87.4 |
| 8.3 to 9.2 | 0.2 | 8.2 | 19.6 | 35.3 | 29.6 | 73.9 |
| 9.2 to 10.0 | 0.2 | 8.5 | 29.6 | 41.3 | 61.5 | 103.7 |
| 10.0 to 10.9 | 0.3 | 9.6 | 28.7 | 41.7 | 83.7 | 112.3 |
| 10.9 to 11.7 | 0.3 | 12.4 | 30.0 | 52.4 | 91.6 | 120.0 |
| 11.7 to 12.5 | 0.2 | 10.9 | 33.7 | 57.6 | 101.2 | 123.8 |
| 12.5 to 13.4 | 0.4 | 17.9 | 56.0 | 91.0 | 112.4 | 160.8 |
| 13.4 to 14.2 | 0.7 | 25.5 | 64.5 | 117.5 | 169.8 | 208.2 |
| 14.2 to 15.0 | 0.7 | 25.4 | 70.7 | 126.7 | 194.1 | 220.1 |
| 15.0 to 15.9 | 1.1 | 31.6 | 81.7 | 149.1 | 233.4 | 250.9 |
| 15.9 to 16.7 | 1.4 | 34.0 | 87.3 | 169.8 | 256.9 | 267.6 |
| 16.7 to 17.5 | 1.6 | 32.7 | 83.6 | 165.3 | 260.1 | 255.1 |
| 17.5 to 18.4 | 1.8 | 30.8 | 82.5 | 158.1 | 248.1 | 237.0 |
| 18.4 to 19.2 | 2.0 | 28.9 | 76.6 | 147.2 | 228.2 | 212.7 |
| 19.2 to 20.0 | 2.5 | 28.4 | 76.6 | 143.9 | 224.6 | 203.6 |
| 20.0 to 20.9 | 3.0 | 23.0 | 62.8 | 120.3 | 191.4 | 166.1 |
| 20.9 to 21.7 | 3.5 | 23.8 | 60.8 | 117.1 | 190.2 | 159.6 |
| 21.7 to 22.5 | 4.2 | 22.3 | 59.4 | 111.7 | 191.0 | 152.8 |
| 22.5 to 23.4 | 4.7 | 21.8 | 58.7 | 113.4 | 188.7 | 148.8 |
| 23.4 to 24.2 | 4.8 | 19.1 | 48.2 | 100.3 | 171.5 | 128.8 |
| 24.2 to 25.0 | 5.2 | 17.1 | 46.0 | 97.0 | 154.1 | 117.0 |
| 25.0 to 25.9 | 4.4 | 12.9 | 35.9 | 75.6 | 121.6 | 89.9 |
| 25.9 to 26.7 | 4.7 | 13.0 | 36.4 | 73.3 | 123.2 | 88.1 |
| 26.7 to 27.6 | 3.8 | 10.1 | 29.2 | 59.5 | 105.6 | 71.8 |
| 27.6 to 28.4 | 2.4 | 6.8 | 16.0 | 36.0 | 64.9 | 42.8 |
| 28.4 to 29.2 | 0.5 | 1.4 | 3.8 | 7.4 | 14.0 | 8.9 |
| 29.2 to 30.1 | 0.7 | 1.9 | 5.2 | 10.4 | 17.3 | 11.6 |
| 30.1 to 30.9 | 0.6 | 1.7 | 4.7 | 9.6 | 15.9 | 10.4 |
| 30.9 to 31.7 | 0.9 | 2.5 | 6.9 | 14.6 | 25.9 | 16.1 |
| 31.7 to 32.6 | 0.3 | 0.9 | 2.8 | 5.7 | 10.0 | 6.2 |

These are the peaks of the mean spectrum at 20 K. A peak is a bin, 0.42 meV wide, that stands over three combined standard errors above the dip between it and any higher one. The search starts after the first bin that lies wholly above 0.1 THz, and at most the ten highest are listed.

| Energy (meV) | THz | S (fm² per meV and atom) | Standard error of S over ten batches of directions |
| --- | --- | --- | --- |
| 16.1 | 3.89 | 0.1461 | ±0.0021 |
| 17.7 | 4.29 | 0.1404 | ±0.0019 |
| 24.0 | 5.80 | 0.0921 | ±0.0023 |
| 29.8 | 7.22 | 0.0089 | ±0.0003 |
| 31.1 | 7.52 | 0.0149 | ±0.0003 |

## Limits

The bars cover the sampling alone. Incoherent scattering, absorption, scattering by several phonons and the modes' widths are left out, as is which Q and E an instrument can reach. The potential has no spins, and magnetic scattering is left out.
